# Core-level photoemission: CsNa5O3, polymorph S1

The nominal charges in CsNa5O3 are Cs +1, Na +1 and O -2.

A core electron's binding energy is the cost of taking it out, and has two parts. The first is the depth of its level in the ground state, which follows the electrostatic potential at the atom. The second is the energy that the other electrons gain as they screen the hole. The second's change between crystals can outweigh the first's, so both are calculated. What the hole adds to the depth is E(hole) − E(ground) + the level in that supercell + the images' correction, or in a metal less the Fermi level in place of that correction. Softer PAW files move the zero of all levels, so a supercell's level differs from that in the crystal's own cell.

The depths come from the crystal's own cell, in r²SCAN at a cutoff of 500 eV, on the structure that r²SCAN+rVV10 relaxed. They are repeated in LAK, a meta-GGA of another design, for an error bar. A level includes exchange and correlation, and feels the potential over its own shell, so its shifts differ from shell to shell, and from those of the electrostatic potential at the core. The holes are made one at a time in supercells, in the same functional at 450 eV with the atoms held, and with softer PAW files for the atoms that only screen. They are made on sites that are picked to differ in depth and in neighbours, and each other site takes the screening of the one that is most like it in both.

Every energy with a hole holds a constant of that atom's PAW file, so the sums below aren't binding energies, and only their differences between crystals or sites have meaning. Each crystal's energies are counted from its own valence top, or from its Fermi level if it has no gap. A spectrometer counts from the Fermi level, whose place in a gap depends on the sample, so a measurement would shift all of one insulator's lines together, and their spacings are the safer test. Spin–orbit partners, multiplets and satellites aren't calculated.

Polymorph S1 has the space group P4/nmm and 18 atoms in its cell.

For reference, Na2O and Cs2O are relaxed in the same way and put through the same calculation. They made up the lowest mixture of competing phases at 0 K in the learned potential of the structure search. DFT may favour another mixture, so a sample that split could hold other phases, with other spectra.

## CsNa5O3, polymorph S1

Within 0.02 Å its space group is P4/nmm, and its cell of 18 atoms has these vectors in Å, which fix x, y and z: a₁ = (3.8768, 0.0000, 0.0000); a₂ = (0.0000, 3.8768, 0.0000); a₃ = (0.0000, 0.0000, 18.9839). Each atom's number in VASP's tables for this cell (a supercell has its own), its site and its fractional coordinates are:

```
  1 O1    0.00000 0.50000 0.92812
  2 O1    0.50000 0.00000 0.07188
  3 O2    0.00000 0.50000 0.64312
  4 O3    0.50000 0.00000 0.78423
  5 O3    0.00000 0.50000 0.21577
  6 O2    0.50000 0.00000 0.35688
  7 Na1   0.50000 0.50000 0.85620
  8 Na1   0.00000 0.00000 0.14380
  9 Na2   0.50000 0.50000 0.00000
 10 Na2   0.00000 0.00000 0.00000
 11 Na1   0.00000 0.00000 0.85620
 12 Na3   0.50000 0.50000 0.71336
 13 Na3   0.00000 0.00000 0.71336
 14 Na1   0.50000 0.50000 0.14380
 15 Na3   0.50000 0.50000 0.28664
 16 Na3   0.00000 0.00000 0.28664
 17 Cs1   0.50000 0.00000 0.57370
 18 Cs1   0.00000 0.50000 0.42630
```

| Site | Atoms in the cell | Neighbours (within 1.2 times either atom's nearest, as they are or scaled by covalent radii, with no atom but hydrogen between; a cation among anions lists only those) |
| --- | --- | --- |
| O1 | 2 | 8 Na at 2.37 Å |
| O2 | 2 | 4 Na at 2.35 Å; 4 Cs at 3.04 Å |
| O3 | 2 | 8 Na at 2.36–2.37 Å |
| Na1 | 4 | 4 O at 2.37 Å |
| Na2 | 2 | 4 O at 2.37 Å |
| Na3 | 4 | 4 O at 2.35–2.36 Å |
| Cs1 | 2 | 4 O at 3.04 Å |

The ground state in r²SCAN, on a 6×6×2 mesh, where the highest filled level is at 1.8598 and the lowest empty one at 4.4039 eV. Its core levels, by atom, are:

```
       N       E                     dE             d eps       ncg     rms          rms(c)
DAV:  12    -0.149004975762E+03    0.12290E-05   -0.77991E-07  2064   0.817E-03
   1 F= -.14900498E+03 E0= -.14900498E+03  d E =-.191005E-14

the core state eigenenergies are
   1-  1s   -514.2575
   2-  1s   -514.2575
   3-  1s   -514.0273
   4-  1s   -514.2378
   5-  1s   -514.2378
   6-  1s   -514.0273
   7-  1s  -1044.1195  2s    -53.3865
   8-  1s  -1044.1195  2s    -53.3865
   9-  1s  -1044.1113  2s    -53.3784
  10-  1s  -1044.1113  2s    -53.3784
  11-  1s  -1044.1195  2s    -53.3865
  12-  1s  -1043.9687  2s    -53.2505
  13-  1s  -1043.9687  2s    -53.2505
  14-  1s  -1044.1195  2s    -53.3865
  15-  1s  -1043.9687  2s    -53.2505
  16-  1s  -1043.9687  2s    -53.2505
  17-  1s -35916.8400  2s  -5656.9133  2p  -5080.5503  3s  -1182.7880  3p   -996.1389
       3d   -722.5046  4s   -223.1598  4p   -162.8888  4d    -74.5913
  18-  1s -35916.8400  2s  -5656.9133  2p  -5080.5503  3s  -1182.7880  3p   -996.1389
       3d   -722.5046  4s   -223.1598  4p   -162.8888  4d    -74.5913
```

The ground state in LAK, on a 6×6×2 mesh, where the highest filled level is at 1.9997 and the lowest empty one at 4.5854 eV. Its core levels, by atom, are:

```
       N       E                     dE             d eps       ncg     rms          rms(c)
DAV:  12     0.912823619206E+01   -0.35745E-05   -0.44195E-06  2400   0.198E-02
   1 F= 0.91282362E+01 E0= 0.91282362E+01  d E =-.334553E-20

the core state eigenenergies are
   1-  1s   -514.8259
   2-  1s   -514.8259
   3-  1s   -514.5355
   4-  1s   -514.8062
   5-  1s   -514.8062
   6-  1s   -514.5355
   7-  1s  -1045.7711  2s    -54.9894
   8-  1s  -1045.7711  2s    -54.9894
   9-  1s  -1045.7618  2s    -54.9807
  10-  1s  -1045.7618  2s    -54.9807
  11-  1s  -1045.7711  2s    -54.9894
  12-  1s  -1045.6274  2s    -54.8588
  13-  1s  -1045.6274  2s    -54.8588
  14-  1s  -1045.7711  2s    -54.9894
  15-  1s  -1045.6274  2s    -54.8588
  16-  1s  -1045.6274  2s    -54.8588
  17-  1s -35942.5193  2s  -5671.5295  2p  -5096.3827  3s  -1188.6527  3p  -1002.2183
       3d   -729.4210  4s   -226.2202  4p   -165.8327  4d    -77.0551
  18-  1s -35942.5193  2s  -5671.5295  2p  -5096.3827  3s  -1188.6527  3p  -1002.2183
       3d   -729.4210  4s   -226.2202  4p   -165.8327  4d    -77.0551
```

A level's depth is the highest filled level less its own energy:

| Site | Shell | Depth in r²SCAN (eV) | Depth in LAK (eV) |
| --- | --- | --- | --- |
| O1 | 1s | 516.117 | 516.826 |
| O2 | 1s | 515.887 | 516.535 |
| O3 | 1s | 516.098 | 516.806 |
| Na1 | 1s | 1045.979 | 1047.771 |
| Na2 | 1s | 1045.971 | 1047.762 |
| Na3 | 1s | 1045.828 | 1047.627 |
| Cs1 | 3d | 724.364 | 731.421 |

Its holes are made in a supercell of 90 atoms, in which a hole's images lie at least 8.7 Å away. The electron leaves the cell, whose charge a uniform background cancels.

The charge's images are screened by the electrons' permittivity, which r²SCAN gives, for independent particles and at zero frequency, as:

```
  frequency dependent      REAL DIELECTRIC FUNCTION (independent particle, no local field effects) density-density
     E(ev)        X           Y           Z          XY          YZ          ZX
  --------------------------------------------------------------------------------------------------------------
    0.000000    3.187203    3.187203    3.193149    0.000000   -0.000000    0.000000
```

With it, Ewald's sum for a point charge in this supercell gives 0.419 eV, which the images have taken off the hole's energy and is added back.

A hole in O1's 1s shell, on a 2×2×1 mesh. The settings with the hole are below, and then the last cycles without it and with it.

```
ENCUT = 450
LREAL = Auto
NBANDS = 174
ISMEAR = 0
SIGMA = 0.03
METAGGA = R2SCAN
ICORELEVEL = 2
CLNT = 1
CLN = 1
CLL = 0
CLZ = 1
NELECT = 320.0

       N       E                     dE             d eps       ncg     rms          rms(c)
DAV:   9    -0.731220367167E+03    0.39277E-04   -0.96658E-04  1710   0.644E-02    0.333E-02
DAV:  10    -0.731220366927E+03    0.23921E-06   -0.39778E-04  1365   0.474E-02
   1 F= -.73122037E+03 E0= -.73122037E+03  d E =-.209657E-18
the core state eigenenergies are
   1-  1s   -514.7655

       N       E                     dE             d eps       ncg     rms          rms(c)
DAV:  16    -0.861644957483E+03    0.25481E-03   -0.11320E-03  1890   0.918E-02    0.413E-02
DAV:  17    -0.861644872629E+03    0.84854E-04   -0.56403E-04  1635   0.655E-02
   1 F= -.86164487E+03 E0= -.86164487E+03  d E =-.682134E-12
```

VASP's list of core levels for the supercell without the hole has it at -514.7655 eV. So the hole adds (-861.645) − (-731.220) + (-514.765) + 0.419 = -644.771 eV to the level's depth.

A hole in O2's 1s shell, on a 2×2×1 mesh. The settings with the hole are below, and then the last cycles without it and with it.

```
ENCUT = 450
LREAL = Auto
NBANDS = 174
ISMEAR = 0
SIGMA = 0.03
METAGGA = R2SCAN
ICORELEVEL = 2
CLNT = 1
CLN = 1
CLL = 0
CLZ = 1
NELECT = 320.0

       N       E                     dE             d eps       ncg     rms          rms(c)
DAV:   8    -0.731220528559E+03    0.57258E-04   -0.95778E-04  1515   0.688E-02    0.475E-02
DAV:   9    -0.731220480619E+03    0.47940E-04   -0.56151E-04  1455   0.586E-02
   1 F= -.73122048E+03 E0= -.73122048E+03  d E =-.669014E-18
the core state eigenenergies are
   1-  1s   -514.4991

       N       E                     dE             d eps       ncg     rms          rms(c)
DAV:  16    -0.862368866163E+03    0.13794E-03   -0.19140E-04  1245   0.455E-02    0.551E-02
DAV:  17    -0.862368787367E+03    0.78796E-04   -0.83398E-04  1875   0.969E-02
   1 F= -.86236879E+03 E0= -.86236879E+03  d E =-.559953E-12
```

VASP's list of core levels for the supercell without the hole has it at -514.4991 eV. So the hole adds (-862.369) − (-731.220) + (-514.499) + 0.419 = -645.228 eV to the level's depth.

A hole in Na1's 1s shell, on a 2×2×1 mesh. The settings with the hole are below, and then the last cycles without it and with it.

```
ENCUT = 450
LREAL = Auto
NBANDS = 177
ISMEAR = 0
SIGMA = 0.03
NELECT = 326.0
METAGGA = R2SCAN
ICORELEVEL = 2
CLNT = 2
CLN = 1
CLL = 0
CLZ = 1

       N       E                     dE             d eps       ncg     rms          rms(c)
DAV:   9    -0.731177362506E+03    0.10428E-02   -0.37250E-03  1590   0.134E-01    0.902E-02
DAV:  10    -0.731177369267E+03   -0.67606E-05   -0.43703E-04  1620   0.486E-02
   1 F= -.73117737E+03 E0= -.73117737E+03  d E =-.366608E-24
the core state eigenenergies are
  31-  1s  -1044.4723  2s    -53.7319

       N       E                     dE             d eps       ncg     rms          rms(c)
DAV:  19    -0.915666763070E+03    0.46732E-03   -0.12050E-03  1785   0.123E-01    0.477E-02
DAV:  20    -0.915666704783E+03    0.58287E-04   -0.74830E-04  1620   0.597E-02
   1 F= -.91566670E+03 E0= -.91566670E+03  d E =-.138946E-12
```

VASP's list of core levels for the supercell without the hole has it at -1044.4723 eV. So the hole adds (-915.667) − (-731.177) + (-1044.472) + 0.419 = -1228.543 eV to the level's depth.

A hole in Na3's 1s shell, on a 2×2×1 mesh. The settings with the hole are below, and then the last cycles without it and with it.

```
ENCUT = 450
LREAL = Auto
NBANDS = 177
ISMEAR = 0
SIGMA = 0.03
NELECT = 326.0
METAGGA = R2SCAN
ICORELEVEL = 2
CLNT = 2
CLN = 1
CLL = 0
CLZ = 1

       N       E                     dE             d eps       ncg     rms          rms(c)
DAV:   9    -0.731170229285E+03    0.79989E-03   -0.33017E-03  1680   0.122E-01    0.696E-02
DAV:  10    -0.731170236904E+03   -0.76191E-05   -0.44827E-04  1485   0.511E-02
   1 F= -.73117024E+03 E0= -.73117024E+03  d E =-.103185E-11
the core state eigenenergies are
  31-  1s  -1044.3204  2s    -53.5949

       N       E                     dE             d eps       ncg     rms          rms(c)
DAV:  20    -0.915920203468E+03    0.15300E-03   -0.13021E-03  1800   0.927E-02    0.652E-02
DAV:  21    -0.915920146294E+03    0.57173E-04   -0.36264E-04  1515   0.514E-02
   1 F= -.91592015E+03 E0= -.91592015E+03  d E =-.630507E-38
```

VASP's list of core levels for the supercell without the hole has it at -1044.3204 eV. So the hole adds (-915.920) − (-731.170) + (-1044.320) + 0.419 = -1228.651 eV to the level's depth.

A hole in Cs1's 3d shell, on a 2×2×1 mesh. The settings with the hole are below, and then the last cycles without it and with it.

```
ENCUT = 450
LREAL = Auto
NBANDS = 174
ISMEAR = 0
SIGMA = 0.03
METAGGA = R2SCAN
ICORELEVEL = 2
CLNT = 3
CLN = 3
CLL = 2
CLZ = 1
NELECT = 320.0

       N       E                     dE             d eps       ncg     rms          rms(c)
DAV:   9    -0.732938832243E+03   -0.14788E-04   -0.15159E-03  1568   0.898E-02    0.392E-02
DAV:  10    -0.732938801053E+03    0.31190E-04   -0.20297E-04   976   0.503E-02
   1 F= -.73293880E+03 E0= -.73293880E+03  d E =-.146891E-11
the core state eigenenergies are
  81-  1s -35917.1449  2s  -5657.2181  2p  -5080.8551  3s  -1183.0927  3p   -996.4436
       3d   -722.8093  4s   -223.4643  4p   -163.1932  4d    -74.8956

       N       E                     dE             d eps       ncg     rms          rms(c)
DAV:  28    -0.744975482882E+03    0.22719E-03   -0.33914E-03  1656   0.165E-01    0.846E-02
DAV:  29    -0.744975458894E+03    0.23989E-04   -0.40404E-04  1336   0.623E-02
   1 F= -.74497546E+03 E0= -.74497546E+03  d E =-.607512E-23
```

VASP's list of core levels for the supercell without the hole has it at -722.8093 eV. So the hole adds (-744.975) − (-732.939) + (-722.809) + 0.419 = -734.427 eV to the level's depth.

| Site | Depth (eV) | Hole taken from | What it adds (eV) | Sum (eV) |
| --- | --- | --- | --- | --- |
| O1 | 516.117 | O1 | -644.771 | -128.654 |
| O2 | 515.887 | O2 | -645.228 | -129.341 |
| O3 | 516.098 | O1 | -644.771 | -128.673 |
| Na1 | 1045.979 | Na1 | -1228.543 | -182.563 |
| Na2 | 1045.971 | Na1 | -1228.543 | -182.572 |
| Na3 | 1045.828 | Na3 | -1228.651 | -182.823 |
| Cs1 | 724.364 | Cs1 | -734.427 | -10.063 |

## Na2O, a competing phase

Within 0.02 Å its space group is Fm-3m, and its cell of 3 atoms has these vectors in Å, which fix x, y and z: a₁ = (0.0000, 2.7297, 2.7297); a₂ = (2.7297, 0.0000, 2.7297); a₃ = (2.7297, 2.7297, 0.0000). Each atom's number in VASP's tables for this cell (a supercell has its own), its site and its fractional coordinates are:

```
  1 O1    0.00000 0.00000 0.00000
  2 Na1   0.25000 0.25000 0.25000
  3 Na1   0.75000 0.75000 0.75000
```

| Site | Atoms in the cell | Neighbours (within 1.2 times either atom's nearest, as they are or scaled by covalent radii, with no atom but hydrogen between; a cation among anions lists only those) |
| --- | --- | --- |
| O1 | 1 | 8 Na at 2.36 Å |
| Na1 | 2 | 4 O at 2.36 Å |

The ground state in r²SCAN, on a 7×7×7 mesh, where the highest filled level is at 0.5676 and the lowest empty one at 3.3138 eV. Its core levels, by atom, are:

```
       N       E                     dE             d eps       ncg     rms          rms(c)
DAV:   9    -0.172659081438E+02   -0.38123E-06   -0.51074E-09   976   0.616E-04
   1 F= -.17265908E+02 E0= -.17265908E+02  d E =-.113066E-10

the core state eigenenergies are
   1-  1s   -515.1322
   2-  1s  -1044.9750  2s    -54.2474
   3-  1s  -1044.9750  2s    -54.2474
```

The ground state in LAK, on a 7×7×7 mesh, where the highest filled level is at 0.6647 and the lowest empty one at 3.4716 eV. Its core levels, by atom, are:

```
       N       E                     dE             d eps       ncg     rms          rms(c)
DAV:  11    -0.105839909434E+02   -0.53086E-06   -0.14076E-09   912   0.218E-04
   1 F= -.10583991E+02 E0= -.10583991E+02  d E =-.134260E-47

the core state eigenenergies are
   1-  1s   -515.7206
   2-  1s  -1046.6477  2s    -55.8705
   3-  1s  -1046.6477  2s    -55.8705
```

A level's depth is the highest filled level less its own energy:

| Site | Shell | Depth in r²SCAN (eV) | Depth in LAK (eV) |
| --- | --- | --- | --- |
| O1 | 1s | 515.700 | 516.385 |
| Na1 | 1s | 1045.543 | 1047.312 |

Its holes are made in a supercell of 39 atoms, in which a hole's images lie at least 8.6 Å away. The electron leaves the cell, whose charge a uniform background cancels.

The charge's images are screened by the electrons' permittivity, which r²SCAN gives, for independent particles and at zero frequency, as:

```
  frequency dependent      REAL DIELECTRIC FUNCTION (independent particle, no local field effects) density-density
     E(ev)        X           Y           Z          XY          YZ          ZX
  --------------------------------------------------------------------------------------------------------------
    0.000000    2.752240    2.752240    2.752240   -0.000000   -0.000000   -0.000000
```

With it, Ewald's sum for a point charge in this supercell gives 0.933 eV, which the images have taken off the hole's energy and is added back.

A hole in O1's 1s shell, on a 3×3×3 mesh. The settings with the hole are below, and then the last cycles without it and with it.

```
ENCUT = 450
LREAL = Auto
NBANDS = 60
ISMEAR = 0
SIGMA = 0.03
METAGGA = R2SCAN
ICORELEVEL = 2
CLNT = 1
CLN = 1
CLL = 0
CLZ = 1
NELECT = 104.0

       N       E                     dE             d eps       ncg     rms          rms(c)
DAV:   9    -0.226122621786E+03    0.19261E-03   -0.72334E-04  1208   0.255E-01    0.363E-02
DAV:  10    -0.226122627378E+03   -0.55913E-05   -0.14922E-04   580   0.497E-02
   1 F= -.22612263E+03 E0= -.22612263E+03  d E =-.475035E-15
the core state eigenenergies are
   1-  1s   -515.0908

       N       E                     dE             d eps       ncg     rms          rms(c)
DAV:  19    -0.356627503718E+03    0.17743E-03   -0.43306E-04   736   0.698E-02    0.430E-02
DAV:  20    -0.356627498780E+03    0.49380E-05   -0.26878E-05   472   0.315E-02
   1 F= -.35662750E+03 E0= -.35662750E+03  d E =-.132804E-20
```

VASP's list of core levels for the supercell without the hole has it at -515.0908 eV. So the hole adds (-356.627) − (-226.123) + (-515.091) + 0.933 = -644.662 eV to the level's depth.

A hole in Na1's 1s shell, on a 3×3×3 mesh. The settings with the hole are below, and then the last cycles without it and with it.

```
ENCUT = 450
LREAL = Auto
NBANDS = 63
ISMEAR = 0
SIGMA = 0.03
NELECT = 110.0
METAGGA = R2SCAN
ICORELEVEL = 2
CLNT = 2
CLN = 1
CLL = 0
CLZ = 1

       N       E                     dE             d eps       ncg     rms          rms(c)
DAV:   7    -0.226078841771E+03    0.12637E-03   -0.13899E-03   833   0.121E-01    0.306E-02
DAV:   8    -0.226078823001E+03    0.18770E-04   -0.36755E-05   529   0.399E-02
   1 F= -.22607882E+03 E0= -.22607882E+03  d E =-.109997E-11
the core state eigenenergies are
  14-  1s  -1044.8053  2s    -54.0694

       N       E                     dE             d eps       ncg     rms          rms(c)
DAV:  12    -0.410648804017E+03    0.21574E-03   -0.70359E-04   938   0.119E-01    0.270E-02
DAV:  13    -0.410648816128E+03   -0.12111E-04   -0.19965E-04   776   0.626E-02
   1 F= -.41064882E+03 E0= -.41064882E+03  d E =-.129705E-41
```

VASP's list of core levels for the supercell without the hole has it at -1044.8053 eV. So the hole adds (-410.649) − (-226.079) + (-1044.805) + 0.933 = -1228.442 eV to the level's depth.

| Site | Depth (eV) | Hole taken from | What it adds (eV) | Sum (eV) |
| --- | --- | --- | --- | --- |
| O1 | 515.700 | O1 | -644.662 | -128.963 |
| Na1 | 1045.543 | Na1 | -1228.442 | -182.900 |

## Cs2O, a competing phase

Within 0.02 Å its space group is R-3m, and its cell of 3 atoms has these vectors in Å, which fix x, y and z: a₁ = (-4.1469, 0.0000, 0.0000); a₂ = (2.0735, -3.5914, 0.0000); a₃ = (2.0735, 1.1971, 6.4493). Each atom's number in VASP's tables for this cell (a supercell has its own), its site and its fractional coordinates are:

```
  1 O1    0.00000 0.00000 0.00000
  2 Cs1   0.48949 0.74474 0.23423
  3 Cs1   0.51051 0.25526 0.76577
```

| Site | Atoms in the cell | Neighbours (within 1.2 times either atom's nearest, as they are or scaled by covalent radii, with no atom but hydrogen between; a cation among anions lists only those) |
| --- | --- | --- |
| O1 | 1 | 6 Cs at 2.83 Å |
| Cs1 | 2 | 3 O at 2.83 Å |

The ground state in r²SCAN, on a 7×7×4 mesh, where the highest filled level is at 3.3496 and the lowest empty one at 5.0172 eV. Its core levels, by atom, are:

```
       N       E                     dE             d eps       ncg     rms          rms(c)
DAV:  11    -0.627623156410E+02   -0.39141E-06   -0.32297E-06  2616   0.106E-02
   1 F= -.62762316E+02 E0= -.62762316E+02  d E =-.273656E-23

the core state eigenenergies are
   1-  1s   -512.7104
   2-  1s -35915.3156  2s  -5655.3827  2p  -5079.0203  3s  -1181.2529  3p   -994.6038
       3d   -720.9697  4s   -221.6187  4p   -161.3472  4d    -73.0477
   3-  1s -35915.3156  2s  -5655.3827  2p  -5079.0203  3s  -1181.2529  3p   -994.6038
       3d   -720.9697  4s   -221.6187  4p   -161.3472  4d    -73.0477
```

The ground state in LAK, on a 7×7×4 mesh, where the highest filled level is at 3.4849 and the lowest empty one at 5.0464 eV. Its core levels, by atom, are:

```
       N       E                     dE             d eps       ncg     rms          rms(c)
DAV:  10     0.619484983103E+02    0.16659E-06   -0.36335E-06  3090   0.140E-02
   1 F= 0.61948498E+02 E0= 0.61948498E+02  d E =-.107209E-23

the core state eigenenergies are
   1-  1s   -513.2200
   2-  1s -35940.9829  2s  -5669.9865  2p  -5094.8403  3s  -1187.1046  3p  -1000.6702
       3d   -727.8732  4s   -224.6645  4p   -164.2764  4d    -75.4962
   3-  1s -35940.9829  2s  -5669.9865  2p  -5094.8403  3s  -1187.1046  3p  -1000.6702
       3d   -727.8732  4s   -224.6645  4p   -164.2764  4d    -75.4962
```

A level's depth is the highest filled level less its own energy:

| Site | Shell | Depth in r²SCAN (eV) | Depth in LAK (eV) |
| --- | --- | --- | --- |
| O1 | 1s | 516.060 | 516.705 |
| Cs1 | 3d | 724.319 | 731.358 |

Its holes are made in a supercell of 33 atoms, in which a hole's images lie at least 10.8 Å away. The electron leaves the cell, whose charge a uniform background cancels.

The charge's images are screened by the electrons' permittivity, which r²SCAN gives, for independent particles and at zero frequency, as:

```
  frequency dependent      REAL DIELECTRIC FUNCTION (independent particle, no local field effects) density-density
     E(ev)        X           Y           Z          XY          YZ          ZX
  --------------------------------------------------------------------------------------------------------------
    0.000000    4.414518    4.414518    4.354101   -0.000000   -0.000000    0.000000
```

With it, Ewald's sum for a point charge in this supercell gives 0.463 eV, which the images have taken off the hole's energy and is added back.

A hole in O1's 1s shell, on a 2×2×3 mesh. The settings with the hole are below, and then the last cycles without it and with it.

```
ENCUT = 450
LREAL = Auto
NBANDS = 140
ISMEAR = 0
SIGMA = 0.03
METAGGA = R2SCAN
ICORELEVEL = 2
CLNT = 1
CLN = 1
CLL = 0
CLZ = 1
NELECT = 264.0

       N       E                     dE             d eps       ncg     rms          rms(c)
DAV:   7    -0.652846051950E+03    0.25994E-04   -0.45256E-04  2464   0.702E-02    0.209E-02
DAV:   8    -0.652846057819E+03   -0.58690E-05   -0.11856E-04  1944   0.352E-02
   1 F= -.65284606E+03 E0= -.65284606E+03  d E =-.376623E-16
the core state eigenenergies are
   1-  1s   -514.2415

       N       E                     dE             d eps       ncg     rms          rms(c)
DAV:  14    -0.784965799559E+03    0.52360E-04   -0.90132E-04  2384   0.839E-02    0.284E-02
DAV:  15    -0.784965785996E+03    0.13563E-04   -0.10202E-04  1960   0.298E-02
   1 F= -.78496579E+03 E0= -.78496579E+03  d E =-.593364E-23
```

VASP's list of core levels for the supercell without the hole has it at -514.2415 eV. So the hole adds (-784.966) − (-652.846) + (-514.241) + 0.463 = -645.898 eV to the level's depth.

A hole in Cs1's 3d shell, on a 2×2×3 mesh. The settings with the hole are below, and then the last cycles without it and with it.

```
ENCUT = 450
LREAL = Auto
NBANDS = 140
ISMEAR = 0
SIGMA = 0.03
METAGGA = R2SCAN
ICORELEVEL = 2
CLNT = 2
CLN = 3
CLL = 2
CLZ = 1
NELECT = 264.0

       N       E                     dE             d eps       ncg     rms          rms(c)
DAV:   8    -0.654560055467E+03    0.42830E-04   -0.50498E-04  2096   0.480E-02    0.528E-02
DAV:   9    -0.654560044235E+03    0.11232E-04   -0.24852E-04  1916   0.387E-02
   1 F= -.65456004E+03 E0= -.65456004E+03  d E =-.180919E-15
the core state eigenenergies are
  12-  1s -35916.6837  2s  -5656.7505  2p  -5080.3881  3s  -1182.6205  3p   -995.9714
       3d   -722.3373  4s   -222.9860  4p   -162.7144  4d    -74.4149

       N       E                     dE             d eps       ncg     rms          rms(c)
DAV:  23    -0.667329420811E+03    0.42338E-03   -0.22233E-03  2664   0.882E-02    0.162E-01
DAV:  24    -0.667329404984E+03    0.15827E-04   -0.29443E-04  2344   0.384E-02
   1 F= -.66732940E+03 E0= -.66732940E+03  d E =-.145531E-26
```

VASP's list of core levels for the supercell without the hole has it at -722.3373 eV. So the hole adds (-667.329) − (-654.560) + (-722.337) + 0.463 = -734.644 eV to the level's depth.

| Site | Depth (eV) | Hole taken from | What it adds (eV) | Sum (eV) |
| --- | --- | --- | --- | --- |
| O1 | 516.060 | O1 | -645.898 | -129.838 |
| Cs1 | 724.319 | Cs1 | -734.644 | -10.324 |

## Shifts

The mean of O's sums in Na2O, weighted by atoms, is -128.963 eV. So O1's line lies at -128.654 − (-128.963) = +0.31 eV from it. The column without the hole is the same difference of the depths alone, and the error bar is how much that changes in LAK.

| Element | Reference | Mean of its sums (eV) |
| --- | --- | --- |
| O | Na2O | -128.963 |
| Na | Na2O | -182.900 |
| Cs | Cs2O | -10.324 |

| Line | Phase | Site | Atoms | Reference | Shift (eV) | That shell's level, without the hole (eV) | Own hole |
| --- | --- | --- | --- | --- | --- | --- | --- |
| O 1s | S1 | O1 | 2 | Na2O | +0.31 ± 0.02 | +0.42 | yes |
| O 1s | S1 | O2 | 2 | Na2O | -0.38 ± 0.04 | +0.19 | yes |
| O 1s | S1 | O3 | 2 | Na2O | +0.29 ± 0.02 | +0.40 | no |
| O 1s | Cs2O | O1 | 1 | Na2O | -0.88 ± 0.04 | +0.36 | yes |
| Na 1s | S1 | Na1 | 4 | Na2O | +0.34 ± 0.02 | +0.44 | yes |
| Na 1s | S1 | Na2 | 2 | Na2O | +0.33 ± 0.02 | +0.43 | no |
| Na 1s | S1 | Na3 | 4 | Na2O | +0.08 ± 0.03 | +0.29 | yes |
| Cs 3d | S1 | Cs1 | 2 | Cs2O | +0.26 ± 0.02 | +0.05 | yes |

The spacing of two elements' lines needs no valence top, and no correction for images while both holes stay compact, so its change from a competing phase is the surer mark. Its error bar is how much the same change, taken from the depths alone, differs in LAK.

| Lines | Phase | Competing phase | Difference of the mean sums (eV) | The same in the competing phase (eV) | Change (eV) |
| --- | --- | --- | --- | --- | --- |
| Na 1s − O 1s | S1 | Na2O | -53.779 | -53.937 | +0.16 ± 0.02 |
| Cs 3d − O 1s | S1 | Cs2O | 118.827 | 119.514 | -0.69 ± 0.03 |

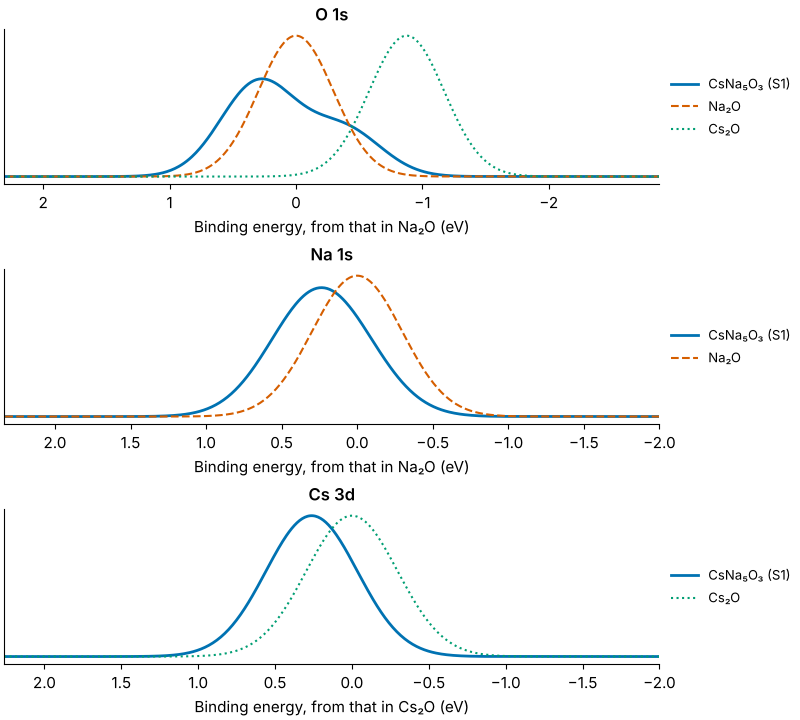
The core-level photoemission lines of CsNa5O3 (S1) and of its competing phases, with a core hole, in r²SCAN. Each crystal's energies are counted from its own valence top, or Fermi level if it has no gap, so unless both are metals, an offset between two crystals' lines includes the difference between those zeros. Each panel's zero is the mean line of the phase that its axis names. Lines are drawn 0.7 eV wide, without spin–orbit partners or satellites.

## Wall times

Each is the whole time from the start to the converged result. Like runs can differ several times over from one machine to another.

```
VASP, r²SCAN, core levels, CsNa5O3 (S1), 18 atoms, 500 eV, 6×6×2 k-points: 2.5 min on 16 virtual CPU cores (AMD EPYC)
VASP, LAK, core levels, CsNa5O3 (S1), 18 atoms, 500 eV, 6×6×2 k-points: 3.0 min on 16 virtual CPU cores (AMD EPYC)
VASP, r²SCAN, permittivity, CsNa5O3 (S1), 18 atoms, 450 eV, 7×7×2 k-points: 4.0 min on 16 virtual CPU cores (Intel(R) Xeon(R) Processor)
VASP, r²SCAN, ground state, a hole in O1's 1s and its K edge, CsNa5O3 (S1), 90 atoms, 450 eV, 2×2×1 k-points, then 960 bands on 3×3×2: 10.3 min on 60 virtual CPU cores (Intel(R) Xeon(R) Processor)
VASP, r²SCAN, ground state, a hole in O2's 1s and its K edge, CsNa5O3 (S1), 90 atoms, 450 eV, 2×2×1 k-points, then 960 bands on 3×3×2: 18.5 min on 60 virtual CPU cores (AMD EPYC)
VASP, r²SCAN, ground state, a hole in Na1's 1s and its K edge, CsNa5O3 (S1), 90 atoms, 450 eV, 2×2×1 k-points, then 1020 bands on 3×3×2: 13.6 min on 60 virtual CPU cores (AMD EPYC)
VASP, r²SCAN, ground state, a hole in Na3's 1s and its K edge, CsNa5O3 (S1), 90 atoms, 450 eV, 2×2×1 k-points, then 1020 bands on 3×3×2: 19.9 min on 60 virtual CPU cores (AMD EPYC)
VASP, r²SCAN, ground state and a hole in Cs1's 3d, CsNa5O3 (S1), 90 atoms, 450 eV, 2×2×1 k-points: 10.2 min on 16 virtual CPU cores (AMD EPYC)
VASP, r²SCAN, core levels, Na2O, 3 atoms, 500 eV, 7×7×7 k-points: 1 min on 16 virtual CPU cores
VASP, LAK, core levels, Na2O, 3 atoms, 500 eV, 7×7×7 k-points: 0.48 min on 16 virtual CPU cores (AMD EPYC)
VASP, r²SCAN, permittivity, Na2O, 3 atoms, 450 eV, 9×9×9 k-points: 0.25 min on 16 virtual CPU cores (AMD EPYC)
VASP, r²SCAN, ground state, a hole in O1's 1s and its K edge, Na2O, 39 atoms, 450 eV, 3×3×3 k-points, then 352 bands on 4×4×4: 5 min on 16 virtual CPU cores
VASP, r²SCAN, ground state, a hole in Na1's 1s and its K edge, Na2O, 39 atoms, 450 eV, 3×3×3 k-points, then 368 bands on 4×4×4: 5 min on 16 virtual CPU cores
VASP, r²SCAN, core levels, Cs2O, 3 atoms, 500 eV, 7×7×4 k-points: 0.65 min on 16 virtual CPU cores (AMD EPYC)
VASP, LAK, core levels, Cs2O, 3 atoms, 500 eV, 7×7×4 k-points: 0.80 min on 16 virtual CPU cores (AMD EPYC)
VASP, r²SCAN, permittivity, Cs2O, 3 atoms, 450 eV, 8×8×4 k-points: 2.2 min on 16 virtual CPU cores (AMD EPYC)
VASP, r²SCAN, ground state, a hole in O1's 1s and its K edge, Cs2O, 33 atoms, 450 eV, 2×2×3 k-points, then 736 bands on 3×3×3: 17.2 min on 16 virtual CPU cores (AMD EPYC)
VASP, r²SCAN, ground state and a hole in Cs1's 3d, Cs2O, 33 atoms, 450 eV, 2×2×3 k-points: 11.3 min on 16 virtual CPU cores (Intel(R) Xeon(R) Processor @ 2.80GHz)
```
